# Polymorphs under pressure: CsAl3HgH12, polymorph F1

DFT here is VASP in r²SCAN+rVV10.

The nominal charges in CsAl3HgH12 are Cs +1, Al +3, Hg +2 and H -1.

## The polymorphs of CsAl3HgH12 under pressure

Pressure favours the denser polymorph, since its free energy rises at a rate equal to its volume. All are counted from F1, which has the lowest free energy at 300 K among those calculated in DFT, though it need not have the lowest static energy. To first order, one that lies ΔF above it and differs in volume by ΔV overtakes it at P = −ΔF/ΔV, where one GPa times one Å³ is 6.2415 meV. The static energy ΔE gives a second estimate, without vibrations or the orderings' entropy.

No new runs are needed for this. A static energy is that of the polymorph's lowest state, as it was relaxed for the ranking in r²SCAN+rVV10, with no spin–orbit coupling, and a volume is the mean over its states by their shares at 300 K. The free energies are those of the polymorphs' ranking, which adds the learned potential's harmonic vibrations and the orderings' entropy to DFT's energies. A relaxation settles a volume only roughly, so a ΔV within a chosen 0.5%, here 0.062 Å³/atom, is taken to leave the crossing unresolved.

| polymorph | volume (Å³/atom) | ΔV (Å³/atom) | ΔF at 300 K (meV/atom) | static ΔE (meV/atom) | crossing at 300 K (GPa) | static crossing (GPa) |
| --- | --- | --- | --- | --- | --- | --- |
| F1 | 12.377 | 0.000 | 0.00 | 0.00 | — | — |
| F2 | 12.357 | -0.020 | +3.50 | +2.12 | unresolved | unresolved |
| S35 | 12.579 | +0.202 | +4.49 | +6.65 | none | none |
| S21 | 12.703 | +0.326 | +5.35 | +7.21 | none | none |
| F3 | 12.527 | +0.150 | +5.81 | +6.72 | none | none |
| S17 | 12.680 | +0.303 | +7.42 | +7.55 | none | none |
| S109 | 13.454 | +1.077 | +7.56 | +16.55 | none | none |
| S19 | 12.444 | +0.067 | +9.46 | +6.90 | none | none |
| S30 | 12.504 | +0.127 | +9.77 | +7.32 | none | none |
| S132 | 12.436 | +0.059 | +12.09 | +16.31 | unresolved | unresolved |
| S144 | 13.984 | +1.607 | +14.84 | +23.85 | none | none |
| S230 | 13.760 | +1.383 | +17.47 | +29.62 | none | none |
| S1192 | 14.962 | +2.585 | +27.04 | +52.01 | none | none |
| S962 | 15.431 | +3.054 | +28.04 | +51.10 | none | none |
| S1352 | 15.470 | +3.093 | +28.30 | +53.99 | none | none |
| S992 | 15.752 | +3.375 | +29.71 | +53.00 | none | none |
| S1182 | 16.180 | +3.803 | +29.82 | +54.70 | none | none |

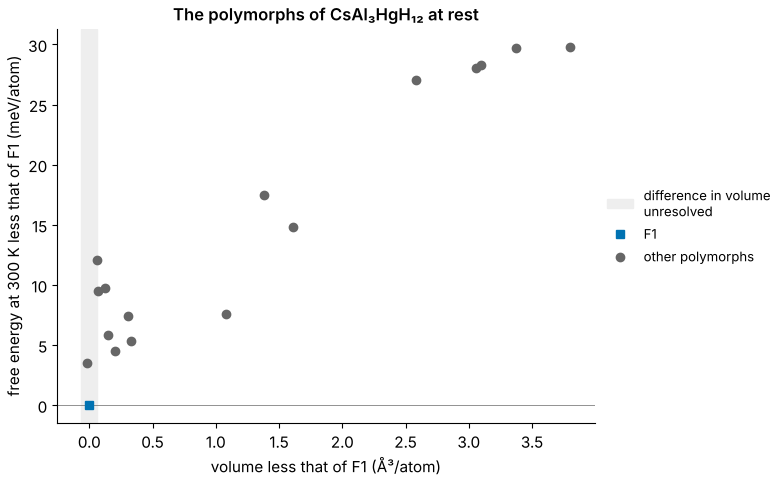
Each polymorph's free energy at 300 K against its static volume, both counted from those of F1. Pressure favours the points to the left.

First order neglects that two polymorphs may compress differently, so it holds only at a pressure that is small beside the bulk modulus. That of F1 is 23.8 GPa, and the order is followed to a fifth of it, 4.8 GPa. No polymorph that is more than 0.5% denser overtakes F1 at 300 K up to 4.8 GPa.

### How far to trust it

The thermal terms are the learned potential's and harmonic, which is poor for a polymorph with soft modes, and nothing here measures their error. The volumes are static ones at rest, so thermal expansion is left out. Only polymorphs that were calculated in DFT are compared, so a denser one that is high at rest would be missed, and so would decomposition into other compounds.
